# The electronic properties of each polymorph of Ta4Se3O19

The nominal charges in Ta4Se3O19 are Ta +5, Se +6 and O -2. A search with a learned interatomic potential found its low states, of which a few were chosen to stand for the rest. The states were relaxed in DFT (VASP 6.6.1, r²SCAN+rVV10, PAW, a cutoff of 600 eV, no spin-orbit coupling and no U), keeping their symmetry. They were picked by the potential's energies, as the lowest states of the close polymorphs and of some unlike ones, so some low states are left out. The relaxations used a coarser k-mesh than the final energies and bands. Spins started parallel, so other magnetic orders weren't tried here. A structure is given by its space group, its conventional cell in Å and degrees, and one atom of each site, with its Wyckoff position and fractional coordinates. Wave vectors and meshes refer to the primitive cell that was calculated, which isn't always the one printed. An atom's neighbours are those within 1.2 times the distance of its nearest, with each distance scaled by the two atoms' covalent radii, and any within the sum of those radii.

The states, with their space group (at a looser tolerance than in the listed structures), their energy in meV per atom above the lowest in DFT and in the learned potential, their volume in Å³/atom, and their r²SCAN+rVV10 gap in eV:
S1 (an ordered state), P1: 0.0, 0.0, 13.69, 2.80, spin-polarised
S2 (an ordered state), P1: +6.3, +6.4, 13.74, 2.55, spin-polarised
S3 (an ordered state), P1: +6.6, +7.0, 13.79, 3.06, spin-polarised
S5 (an ordered state), P1: +10.3, +11.3, 13.60, 2.68, spin-polarised
S11 (an ordered state), P1: +18.9, +15.9, 13.79, 2.76, spin-polarised
S10 (an ordered state), P1: +19.1, +15.2, 14.20, 2.99, spin-polarised
S19 (an ordered state), P1: +23.0, +19.4, 13.94, 2.95, spin-polarised
S28 (an ordered state), P1: +24.6, +21.2, 14.20, 2.92, spin-polarised
S38 (an ordered state), P1: +26.4, +22.7, 14.52, 3.08, spin-polarised
S4 (an ordered state), P1: +26.8, +8.8, 14.47, 3.54 (5.93 in the hybrid)
S6 (an ordered state), P1: +29.6, +11.3, 14.49, 3.60 (6.00 in the hybrid)
S88 (an ordered state), P1: +48.4, +30.5, 14.81, 3.89 (6.39 in the hybrid)
The hybrid's share of exact exchange is 1/ε∞. For S88 and S6 it was taken from another low structure's ε∞. Any other ordering takes its framework's.

The polymorphs in DFT, with the static energy of the lowest state calculated for each, in meV per atom above the lowest of all and then against the competing mixture:
S1: 0.0, +29.2
S2: +6.3, +35.5
S3: +6.6, +35.8
S5: +10.3, +39.5
S11: +18.9, +48.1
S10: +19.1, +48.3
S19: +23.0, +52.2
S28: +24.6, +53.8
S38: +26.4, +55.6
S4: +26.8, +56.0
S6: +29.6, +58.8
S88: +48.4, +77.6
Of the potential's leading polymorphs, S7 has no DFT result.
In static DFT Ta4Se3O19 lies 29.2 meV/atom above Ta2O5, Ta2Se2O9 and O2, which are DFT's lowest mixture of the solids that the potential put in a mixture at any temperature. With the potential's free energies shifted by DFT, the lowest polymorph with DFT and its free energy above the products in meV per atom are S1 at +36.1 at 100 K, S1 at +55.5 at 300 K, S1 at +69.9 at 450 K, S1 at +84.0 at 600 K and S1 at +123.1 at 900 K. On that basis, at 100, 300, 450 and 600 K Ta4Se3O19 is unstable, and would split into Ta2O5, Ta2Se2O9 and O2 gas; at 900 K it is unstable, and would split into Ta2O5, O2 gas and SeO2 gas.

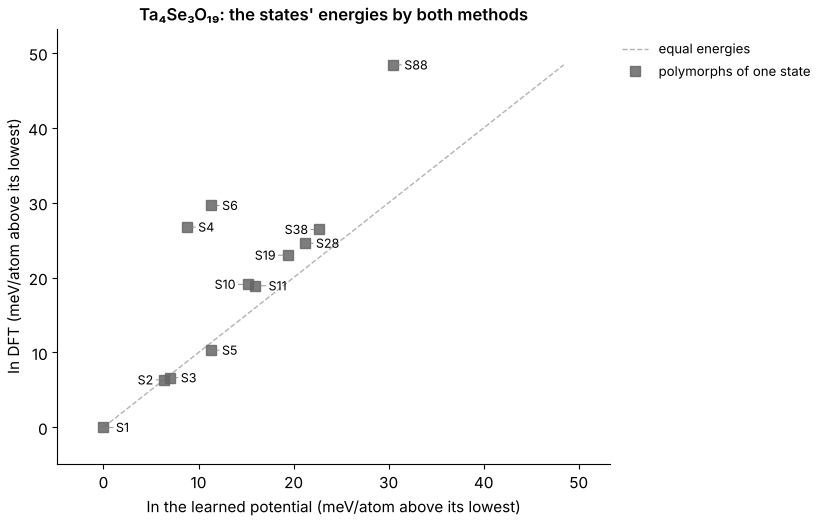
The static energies of the 12 states relaxed in r²SCAN+rVV10 against the learned potential's, by polymorph. Both put S1 lowest. After a common shift the two differ by 7.2 meV/atom, as a root mean square.

## Each polymorph's properties

The polymorphs' properties are for static structures, with no thermal expansion and no shift of the gap by vibrations.

Polymorph S1, which is taken as one ordered structure:
volume: 13.69 Å³/atom
r²SCAN+rVV10 gap: 2.800 eV
r²SCAN+rVV10 direct gap: 2.812 eV
net moment: 0.077 μB/atom
mean inverse hole mass: 0.22 per electron mass
mean inverse electron mass: 0.06 per electron mass

Polymorph S2, which is taken as one ordered structure:
volume: 13.74 Å³/atom
r²SCAN+rVV10 gap: 2.548 eV
r²SCAN+rVV10 direct gap: 2.958 eV
net moment: 0.077 μB/atom
mean inverse hole mass: 0.03 per electron mass
mean inverse electron mass: 0.02 per electron mass

Polymorph S3, which is taken as one ordered structure:
volume: 13.79 Å³/atom
r²SCAN+rVV10 gap: 3.058 eV
r²SCAN+rVV10 direct gap: 3.209 eV
net moment: 0.077 μB/atom
mean inverse hole mass: 0.15 per electron mass
mean inverse electron mass: 0.09 per electron mass

Polymorph S5, which is taken as one ordered structure:
volume: 13.60 Å³/atom
r²SCAN+rVV10 gap: 2.679 eV
r²SCAN+rVV10 direct gap: 2.709 eV
net moment: 0.077 μB/atom
mean inverse hole mass: 0.23 per electron mass
mean inverse electron mass: 0.02 per electron mass

Polymorph S11, which is taken as one ordered structure:
volume: 13.79 Å³/atom
r²SCAN+rVV10 gap: 2.763 eV
r²SCAN+rVV10 direct gap: 3.038 eV
net moment: 0.077 μB/atom
mean inverse hole mass: 0.03 per electron mass
mean inverse electron mass: 0.13 per electron mass

Polymorph S10, which is taken as one ordered structure:
volume: 14.20 Å³/atom
r²SCAN+rVV10 gap: 2.987 eV
r²SCAN+rVV10 direct gap: 3.183 eV
net moment: 0.077 μB/atom
mean inverse hole mass: 0.03 per electron mass
mean inverse electron mass: 0.03 per electron mass

Polymorph S19, which is taken as one ordered structure:
volume: 13.94 Å³/atom
r²SCAN+rVV10 gap: 2.946 eV
r²SCAN+rVV10 direct gap: 2.995 eV
net moment: 0.077 μB/atom
mean inverse hole mass: 0.02 per electron mass
mean inverse electron mass: 0.31 per electron mass

Polymorph S28, which is taken as one ordered structure:
volume: 14.20 Å³/atom
r²SCAN+rVV10 gap: 2.916 eV
r²SCAN+rVV10 direct gap: 3.155 eV
net moment: 0.077 μB/atom
mean inverse hole mass: 0.01 per electron mass
mean inverse electron mass: 0.04 per electron mass

Polymorph S38, which is taken as one ordered structure:
volume: 14.52 Å³/atom
r²SCAN+rVV10 gap: 3.078 eV
r²SCAN+rVV10 direct gap: 3.081 eV
net moment: 0.077 μB/atom
mean inverse hole mass: 0.36 per electron mass
mean inverse electron mass: 0.04 per electron mass

Polymorph S4, which is taken as one ordered structure:
volume: 14.47 Å³/atom
r²SCAN+rVV10 gap: 3.536 eV
r²SCAN+rVV10 direct gap: 3.630 eV
gap in the hybrid: 5.931 eV
mean inverse hole mass: 0.15 per electron mass
mean inverse electron mass: 0.37 per electron mass
framework's ε∞: 3.71

Polymorph S6, which is taken as one ordered structure:
volume: 14.49 Å³/atom
r²SCAN+rVV10 gap: 3.596 eV
r²SCAN+rVV10 direct gap: 3.618 eV
gap in the hybrid: 6.003 eV
mean inverse hole mass: 0.24 per electron mass
mean inverse electron mass: 0.53 per electron mass

Polymorph S88, which is taken as one ordered structure:
volume: 14.81 Å³/atom
r²SCAN+rVV10 gap: 3.893 eV
r²SCAN+rVV10 direct gap: 3.922 eV
gap in the hybrid: 6.389 eV
mean inverse hole mass: 0.19 per electron mass
mean inverse electron mass: 0.68 per electron mass

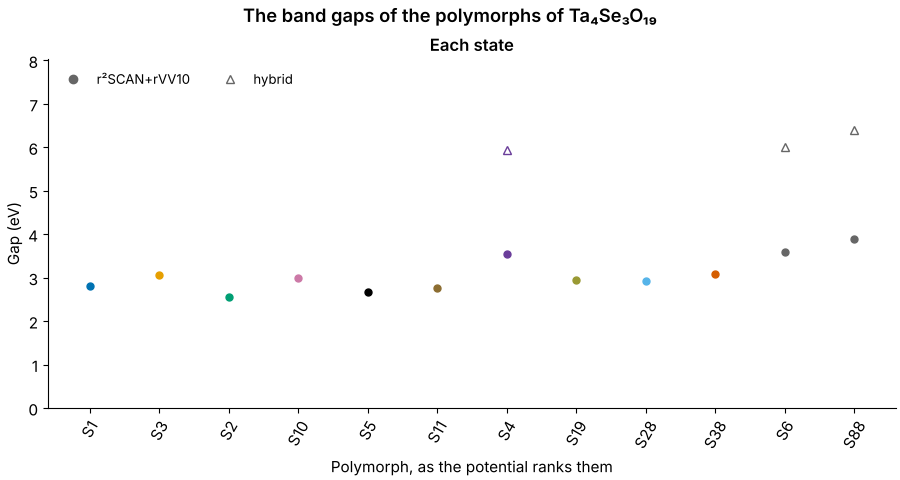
The gaps of each polymorph's states that have DFT, with the hybrid's as triangles; in r²SCAN+rVV10 S1 has 2.80 eV.

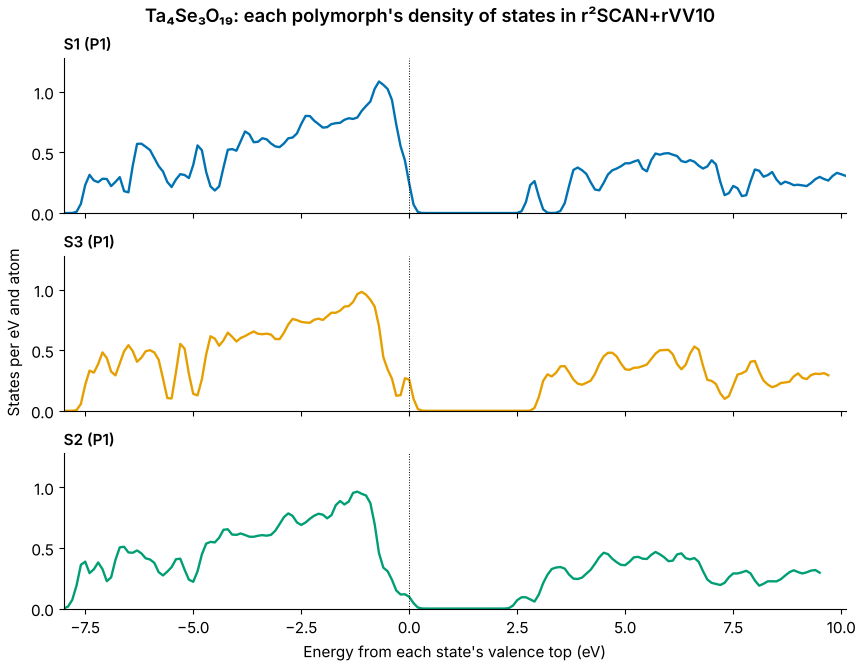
The density of states of S1, S3 and S2, the lowest 3 polymorphs in the potential at 300 K that have DFT. Each state's valence top is put at 0, and each is smeared by 0.1 eV.
